# Thermoelectric transport: Ca2GaBr3O10, polymorph S15

The bands are VASP's, in r²SCAN, with a Hubbard U where the polymorph has one.

The nominal charges in Ca2GaBr3O10 are Ca +2, Ga +1, Br +5 and O -2.

## Thermoelectric transport in Ca2GaBr3O10 (S15)

The values are those of state S15, which stands for the polymorph. The bands, and any rates of scattering, are those of the calculation of the carriers.

### From the bands alone

The Seebeck coefficient S is the mean entropy that a carrier takes with it, over its charge. It depends on how the time between collisions changes with energy, and not on its size, so with few carriers, all of one kind, the bands nearly settle it. Rigid bands are filled to each doping. Two simple models show how much it hangs on the scattering: one time for all carriers, and a rate in proportion to the density of states, as sound waves give. σ/τ is the conductivity for each second of that one time. A mean S is tr(σS)/tr σ, in which each direction counts by its conductivity, so off-diagonal terms can put it outside the three entries shown. The second model's rate can turn the sign of S, which is that model's doing and no prediction. Where heat excites about as many carriers as the doping gives, electrons and holes cancel in S, which then hangs on the gap and on the ratio of their times.

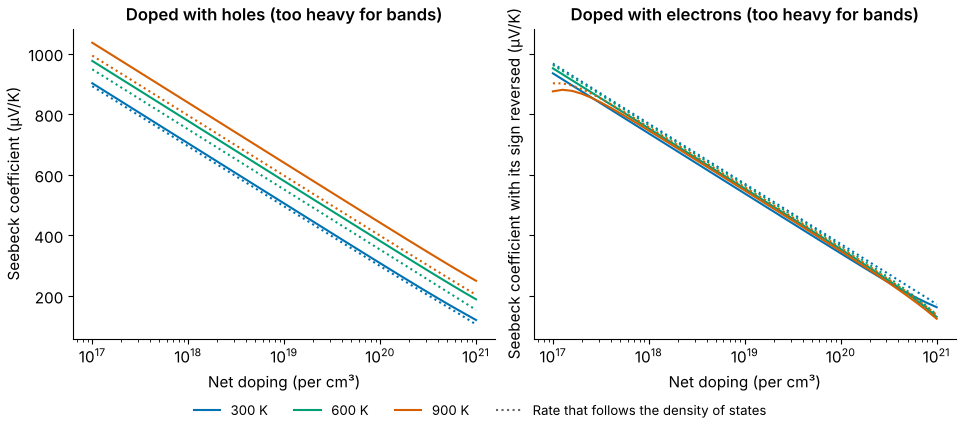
The Seebeck coefficient of Ca2GaBr3O10 (S15) from its bands alone, for grains side by side. Solid lines give every carrier the same time between collisions, and dotted ones a rate of scattering in proportion to the density of states. Where the carriers are too heavy for bands, the values are only formal.

With holes, which are too heavy for band transport, so that these are formal values, BoltzTraP2's sums give the following, with S in μV/K:

| T (K) | Net doping per cm³ | Fermi level into the band (eV) | S xx | S yy | S zz | Mean S | Mean S in the second model | σ/τ (S/(m s)) |
| --- | --- | --- | --- | --- | --- | --- | --- | --- |
| 300 | 10¹⁷ | −0.231 | +950 | +881 | +910 | +902 | +893 | 6.07×10¹³ |
| 300 | 3×10¹⁷ | −0.202 | +855 | +786 | +815 | +808 | +798 | 1.82×10¹⁴ |
| 300 | 10¹⁸ | −0.171 | +751 | +683 | +712 | +704 | +694 | 6.07×10¹⁴ |
| 300 | 3×10¹⁸ | −0.143 | +657 | +588 | +617 | +609 | +600 | 1.82×10¹⁵ |
| 300 | 10¹⁹ | −0.112 | +553 | +484 | +513 | +506 | +496 | 6.05×10¹⁵ |
| 300 | 3×10¹⁹ | −0.083 | +458 | +390 | +419 | +411 | +402 | 1.80×10¹⁶ |
| 300 | 10²⁰ | −0.051 | +354 | +286 | +316 | +308 | +299 | 5.87×10¹⁶ |
| 300 | 3×10²⁰ | −0.019 | +259 | +193 | +223 | +216 | +207 | 1.65×10¹⁷ |
| 300 | 10²¹ | +0.023 | +149 | +98 | +138 | +121 | +106 | 4.62×10¹⁷ |
| 600 | 10¹⁷ | −0.504 | +985 | +969 | +1022 | +976 | +948 | 3.89×10¹³ |
| 600 | 3×10¹⁷ | −0.447 | +890 | +874 | +927 | +882 | +854 | 1.17×10¹⁴ |
| 600 | 10¹⁸ | −0.385 | +786 | +771 | +823 | +778 | +750 | 3.89×10¹⁴ |
| 600 | 3×10¹⁸ | −0.328 | +692 | +676 | +729 | +683 | +655 | 1.17×10¹⁵ |
| 600 | 10¹⁹ | −0.266 | +588 | +572 | +625 | +579 | +552 | 3.89×10¹⁵ |
| 600 | 3×10¹⁹ | −0.209 | +493 | +478 | +531 | +485 | +457 | 1.16×10¹⁶ |
| 600 | 10²⁰ | −0.145 | +389 | +375 | +428 | +382 | +353 | 3.84×10¹⁶ |
| 600 | 3×10²⁰ | −0.086 | +294 | +283 | +336 | +288 | +258 | 1.12×10¹⁷ |
| 600 | 10²¹ | −0.014 | +187 | +189 | +240 | +189 | +154 | 3.40×10¹⁷ |
| 900 | 10¹⁷ | −0.795 | +1028 | +1042 | +1068 | +1036 | +994 | 3.07×10¹³ |
| 900 | 3×10¹⁷ | −0.710 | +934 | +947 | +974 | +942 | +899 | 9.19×10¹³ |
| 900 | 10¹⁸ | −0.617 | +830 | +844 | +870 | +838 | +796 | 3.06×10¹⁴ |
| 900 | 3×10¹⁸ | −0.532 | +735 | +749 | +775 | +743 | +701 | 9.19×10¹⁴ |
| 900 | 10¹⁹ | −0.438 | +631 | +645 | +672 | +640 | +597 | 3.06×10¹⁵ |
| 900 | 3×10¹⁹ | −0.353 | +537 | +551 | +577 | +545 | +503 | 9.17×10¹⁵ |
| 900 | 10²⁰ | −0.259 | +433 | +448 | +474 | +442 | +399 | 3.04×10¹⁶ |
| 900 | 3×10²⁰ | −0.171 | +339 | +356 | +380 | +349 | +305 | 8.98×10¹⁶ |
| 900 | 10²¹ | −0.070 | +237 | +260 | +278 | +250 | +204 | 2.84×10¹⁷ |

With four different tenths of the k-points left out of the fit, the mean S at 300 K and 10¹⁹ holes per cm³ is +505.0, +505.2, +505.2 and +504.9.

With electrons, which are too heavy for band transport, so that these are formal values, BoltzTraP2's sums give the following, with S in μV/K:

| T (K) | Net doping per cm³ | Fermi level into the band (eV) | S xx | S yy | S zz | Mean S | Mean S in the second model | σ/τ (S/(m s)) |
| --- | --- | --- | --- | --- | --- | --- | --- | --- |
| 300 | 10¹⁷ | −0.241 | −861 | −1019 | −880 | −935 | −967 | 1.57×10¹² |
| 300 | 3×10¹⁷ | −0.213 | −767 | −924 | −785 | −840 | −873 | 4.70×10¹² |
| 300 | 10¹⁸ | −0.182 | −663 | −820 | −682 | −737 | −769 | 1.57×10¹³ |
| 300 | 3×10¹⁸ | −0.153 | −568 | −726 | −587 | −642 | −674 | 4.70×10¹³ |
| 300 | 10¹⁹ | −0.122 | −464 | −622 | −483 | −538 | −571 | 1.56×10¹⁴ |
| 300 | 3×10¹⁹ | −0.093 | −369 | −528 | −389 | −444 | −476 | 4.68×10¹⁴ |
| 300 | 10²⁰ | −0.061 | −262 | −425 | −285 | −341 | −372 | 1.55×10¹⁵ |
| 300 | 3×10²⁰ | −0.028 | −157 | −334 | −193 | −249 | −277 | 4.60×10¹⁵ |
| 300 | 10²¹ | +0.021 | −6 | −220 | −126 | −163 | −173 | 1.63×10¹⁶ |
| 600 | 10¹⁷ | −0.497 | −867 | −979 | −934 | −952 | −963 | 1.74×10¹² |
| 600 | 3×10¹⁷ | −0.440 | −773 | −885 | −839 | −857 | −868 | 5.22×10¹² |
| 600 | 10¹⁸ | −0.378 | −669 | −781 | −736 | −753 | −764 | 1.74×10¹³ |
| 600 | 3×10¹⁸ | −0.321 | −574 | −686 | −641 | −659 | −670 | 5.22×10¹³ |
| 600 | 10¹⁹ | −0.259 | −470 | −582 | −537 | −555 | −566 | 1.74×10¹⁴ |
| 600 | 3×10¹⁹ | −0.202 | −375 | −487 | −443 | −460 | −471 | 5.23×10¹⁴ |
| 600 | 10²⁰ | −0.137 | −268 | −381 | −339 | −355 | −365 | 1.75×10¹⁵ |
| 600 | 3×10²⁰ | −0.075 | −167 | −279 | −243 | −256 | −265 | 5.31×10¹⁵ |
| 600 | 10²¹ | +0.010 | −36 | −144 | −131 | −131 | −138 | 1.85×10¹⁶ |
| 900 | 10¹⁷ | −0.759 | −746 | −886 | −14 | −876 | −902 | 1.70×10¹² |
| 900 | 3×10¹⁷ | −0.674 | −785 | −855 | −695 | −843 | −856 | 4.97×10¹² |
| 900 | 10¹⁸ | −0.580 | −697 | −759 | −730 | −746 | −758 | 1.65×10¹³ |
| 900 | 3×10¹⁸ | −0.495 | −604 | −665 | −648 | −652 | −663 | 4.95×10¹³ |
| 900 | 10¹⁹ | −0.402 | −500 | −561 | −546 | −548 | −559 | 1.65×10¹⁴ |
| 900 | 3×10¹⁹ | −0.316 | −406 | −466 | −451 | −453 | −464 | 4.95×10¹⁴ |
| 900 | 10²⁰ | −0.220 | −301 | −360 | −346 | −348 | −359 | 1.65×10¹⁵ |
| 900 | 3×10²⁰ | −0.128 | −205 | −260 | −249 | −248 | −260 | 4.93×10¹⁵ |
| 900 | 10²¹ | −0.006 | −107 | −134 | −132 | −125 | −138 | 1.57×10¹⁶ |

With four different tenths of the k-points left out of the fit, the mean S at 300 K and 10¹⁹ electrons per cm³ is −538.0, −538.8, −536.7 and −538.5.

### Limits

The error bar on a Seebeck coefficient from the bands alone is its largest change when a tenth of the k-points is left out of the fit. That covers the sampling alone, and not the functional or the model. The cell of S15 in which the permittivities were calculated couldn't be matched to this one, so they aren't used, and this cell may not be a minimum in that calculation's method. The cell of S15 in which the elastic constants were calculated couldn't be matched to this one, so they aren't used, and this cell may not be a minimum in that calculation's method. Spin–orbit coupling is left out of S15, though heavy elements make up much of a band edge in the run that relaxed the cell, so that side's mass is uncertain. No Hubbard term is added. The moments were started parallel, which needn't be the lowest order, and the cell ended with 32.0 μB. That state is kept at every temperature. That parts the two spins' edges by 26 meV for holes and over 1.2 eV for electrons. Once heat disorders the moments both spins would count alike, which can double a band's effective density of states and add up to (k/e) ln 2 to the size of its Seebeck coefficient. Any open shell's filling is the one in which the run settled, and wasn't compared with others. No power factor is given. Moments that heat has disordered would scatter the carriers and change their bands, which this calculation leaves out. The holes are so heavy that they may hop, and the Seebeck coefficient of a band then doesn't apply. The electrons are so heavy that they may hop, and the Seebeck coefficient of a band then doesn't apply. The bands are taken as rigid, and as they are at 0 K. Whether the crystal can be doped so far, or survives these temperatures, isn't decided here.
